# The electronic properties of each polymorph of Cd5Bi6PbO18F6

The nominal charges in Cd5Bi6PbO18F6 are Cd +2, Bi +5, Pb +2, O -2 and F -1. A search with a learned interatomic potential found its low states, of which a few were chosen to stand for the rest. The states were relaxed in DFT (VASP 6.6.1, r²SCAN+rVV10, PAW, a cutoff of 600 eV, no spin-orbit coupling and no U), keeping their symmetry. They were picked by the potential's energies, as the lowest states of the close polymorphs and of some unlike ones, with samples of the orderings, so some low states are left out. The relaxations used a coarser k-mesh than the final energies and bands. Spins started parallel, so other magnetic orders weren't tried here. A structure is given by its space group, its conventional cell in Å and degrees, and one atom of each site, with its Wyckoff position and fractional coordinates. Wave vectors and meshes refer to the primitive cell that was calculated, which isn't always the one printed. An atom's neighbours are those within 1.2 times the distance of its nearest, with each distance scaled by the two atoms' covalent radii, and any within the sum of those radii.

The polymorphs in DFT, with the static energy of the lowest state calculated for each, in meV per atom above the lowest of all and then against the competing mixture:
F1: 0.0, +62.5
F1-3: +1.9, +64.4
F2: +6.5, +69.0
S186: +12.3, +74.8
S153: +20.1, +82.6
S596: +23.4, +85.9
Of the potential's leading polymorphs, F3 and S196 have no DFT result.
In static DFT Cd5Bi6PbO18F6 lies 62.5 meV/atom above Cd4Bi2O9, CdF2, BiOF, Cd2PbO4 and O2, which are DFT's lowest mixture of the solids that the potential put in a mixture at any temperature. With the potential's free energies shifted by DFT, the lowest polymorph with DFT and its free energy above the products in meV per atom are F1 at +67.9 at 100 K, F1 at +89.9 at 300 K, F1 at +106.0 at 450 K, F1 at +121.7 at 600 K and F1 at +156.7 at 900 K. On that basis, at 100, 300, 450 and 600 K Cd5Bi6PbO18F6 is unstable, and would split into BiOF, Cd2PbO4, CdO and O2 gas; at 900 K it is unstable, and would split into BiOF, BiPbO2F, CdO and O2 gas.

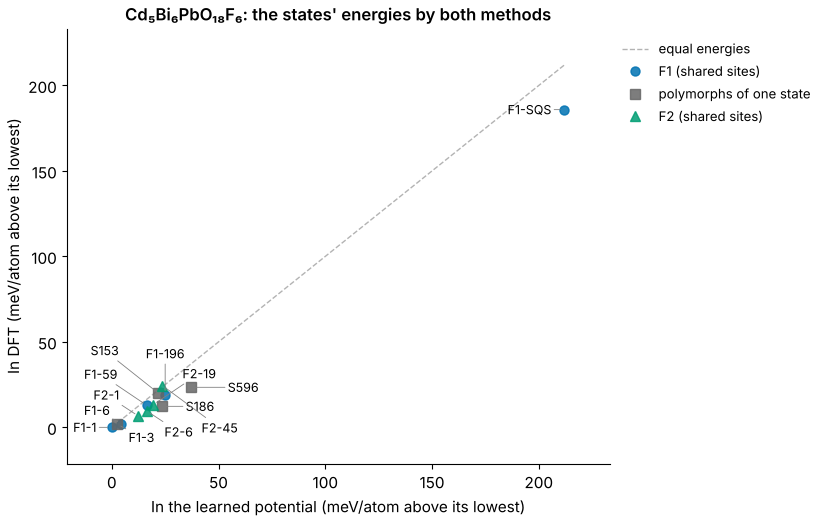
The static energies of the 13 states calculated in r²SCAN+rVV10 against the learned potential's, by polymorph. Both put F1-1 lowest. After a common shift the two differ by 7.0 meV/atom, as a root mean square.

## Each polymorph's properties

Each polymorph has its own properties, averaged over its own orderings and no others. An ordering's share is the potential's, for all the orderings that it stands for, times the Boltzmann factor of what DFT changes in the energy of its cell. Where one ordering's DFT energy is rough, its polymorph keeps the potential's shares, and DFT moves no weight. An error of 1 meV per atom in a large cell is several kT, so DFT's shares can fall on one ordering by chance, and the average under the potential's own shares follows in brackets. The spread is that over the orderings. The polymorphs' properties are for static structures, with no thermal expansion and no shift of the gap by vibrations.

Polymorph F1 at 100 K: F1-1 90%, F1-6 10%. That is 1.2 effective orderings, and DFT moved 10% of the weight.
volume: 15.17 Å³/atom, spread 0.04 (15.18)
r²SCAN+rVV10 gap: 1.682 eV, spread 0.068 (1.704)
r²SCAN+rVV10 direct gap: 1.695 eV, spread 0.068 (1.718)
net moment: 0.111 μB/atom
mean inverse hole mass: 0.25 per electron mass, spread 0.05 (0.27)
mean inverse electron mass: 0.05 per electron mass, spread 0.00 (0.05)

Polymorph F1 at 200 K: F1-1 70%, F1-6 30%. That is 1.7 effective orderings, and DFT moved 29% of the weight.
volume: 15.15 Å³/atom, spread 0.05 (15.18)
r²SCAN+rVV10 gap: 1.638 eV, spread 0.102 (1.704)
r²SCAN+rVV10 direct gap: 1.651 eV, spread 0.103 (1.718)
net moment: 0.111 μB/atom
mean inverse hole mass: 0.22 per electron mass, spread 0.08 (0.27)
mean inverse electron mass: 0.04 per electron mass, spread 0.00 (0.05)

Polymorph F1 at 300 K: F1-1 60%, F1-6 40%. That is 1.9 effective orderings, and DFT moved 38% of the weight.
volume: 15.14 Å³/atom, spread 0.06 (15.18)
r²SCAN+rVV10 gap: 1.615 eV, spread 0.110 (1.699)
r²SCAN+rVV10 direct gap: 1.628 eV, spread 0.110 (1.713)
net moment: 0.111 μB/atom
mean inverse hole mass: 0.20 per electron mass, spread 0.09 (0.26)
mean inverse electron mass: 0.04 per electron mass, spread 0.01 (0.05)

Polymorph F1 at 450 K: F1-1 52%, F1-6 48%. That is 2.0 effective orderings, and DFT moved 39% of the weight.
volume: 15.13 Å³/atom, spread 0.06 (15.17)
r²SCAN+rVV10 gap: 1.597 eV, spread 0.111 (1.683)
r²SCAN+rVV10 direct gap: 1.611 eV, spread 0.112 (1.697)
net moment: 0.111 μB/atom
mean inverse hole mass: 0.18 per electron mass, spread 0.09 (0.25)
mean inverse electron mass: 0.04 per electron mass, spread 0.02 (0.05)

Polymorph F1 at 600 K: F1-6 49%, F1-1 45%, F1-59 5.5%. That is 2.2 effective orderings, and DFT moved 37% of the weight.
volume: 15.13 Å³/atom, spread 0.06 (15.16)
r²SCAN+rVV10 gap: 1.584 eV, spread 0.115 (1.664)
r²SCAN+rVV10 direct gap: 1.599 eV, spread 0.115 (1.678)
net moment: 0.111 μB/atom
mean inverse hole mass: 0.18 per electron mass, spread 0.09 (0.24)
mean inverse electron mass: 0.06 per electron mass, spread 0.06 (0.05)

Polymorph F1 at 750 K: F1-6 43%, F1-1 34%, F1-59 18%, F1-196 5.3%. That is 3.0 effective orderings, and DFT moved 36% of the weight.
volume: 15.13 Å³/atom, spread 0.07 (15.16)
r²SCAN+rVV10 gap: 1.555 eV, spread 0.150 (1.642)
r²SCAN+rVV10 direct gap: 1.574 eV, spread 0.147 (1.657)
net moment: 0.111 μB/atom
mean inverse hole mass: 0.17 per electron mass, spread 0.08 (0.22)
mean inverse electron mass: 0.09 per electron mass, spread 0.09 (0.06)

Polymorph F1 at 900 K: F1-59 32%, F1-6 29%, F1-1 21%, F1-196 18%. That is 3.8 effective orderings, and DFT moved 34% of the weight.
volume: 15.12 Å³/atom, spread 0.09 (15.15)
r²SCAN+rVV10 gap: 1.490 eV, spread 0.209 (1.609)
r²SCAN+rVV10 direct gap: 1.515 eV, spread 0.203 (1.627)
net moment: 0.111 μB/atom
mean inverse hole mass: 0.19 per electron mass, spread 0.08 (0.20)
mean inverse electron mass: 0.14 per electron mass, spread 0.11 (0.09)

Polymorph F1 at 1050 K: F1-59 38%, F1-196 34%, F1-6 17%, F1-1 11%. That is 3.4 effective orderings, and DFT moved 30% of the weight.
volume: 15.10 Å³/atom, spread 0.10 (15.14)
r²SCAN+rVV10 gap: 1.411 eV, spread 0.247 (1.555)
r²SCAN+rVV10 direct gap: 1.442 eV, spread 0.240 (1.578)
net moment: 0.111 μB/atom
mean inverse hole mass: 0.21 per electron mass, spread 0.09 (0.20)
mean inverse electron mass: 0.17 per electron mass, spread 0.10 (0.13)

Polymorph F1 at 1200 K: F1-196 47%, F1-59 37%, F1-6 10%, F1-1 6.0%. That is 2.7 effective orderings, and DFT moved 25% of the weight.
volume: 15.08 Å³/atom, spread 0.11 (15.13)
r²SCAN+rVV10 gap: 1.345 eV, spread 0.258 (1.485)
r²SCAN+rVV10 direct gap: 1.379 eV, spread 0.252 (1.514)
net moment: 0.111 μB/atom
mean inverse hole mass: 0.22 per electron mass, spread 0.09 (0.20)
mean inverse electron mass: 0.18 per electron mass, spread 0.09 (0.16)

Polymorph F1 at 1500 K: F1-196 65%, F1-59 29%, F1-6 3.6%, F1-1 1.9%. That is 1.9 effective orderings, and DFT moved 19% of the weight.
volume: 15.05 Å³/atom, spread 0.11 (15.09)
r²SCAN+rVV10 gap: 1.253 eV, spread 0.245 (1.356)
r²SCAN+rVV10 direct gap: 1.291 eV, spread 0.241 (1.390)
net moment: 0.111 μB/atom
mean inverse hole mass: 0.25 per electron mass, spread 0.08 (0.23)
mean inverse electron mass: 0.18 per electron mass, spread 0.07 (0.18)

Polymorph F1 at 1800 K: F1-196 77%, F1-59 21%, F1-6 1.5%. That is 1.6 effective orderings, and DFT moved 13% of the weight.
volume: 15.02 Å³/atom, spread 0.10 (15.05)
r²SCAN+rVV10 gap: 1.193 eV, spread 0.216 (1.259)
r²SCAN+rVV10 direct gap: 1.232 eV, spread 0.213 (1.297)
net moment: 0.111 μB/atom
mean inverse hole mass: 0.27 per electron mass, spread 0.07 (0.25)
mean inverse electron mass: 0.17 per electron mass, spread 0.06 (0.18)

Polymorph F1-3, which is taken as one ordered structure:
volume: 15.08 Å³/atom
r²SCAN+rVV10 gap: 1.018 eV
r²SCAN+rVV10 direct gap: 1.024 eV
net moment: 0.111 μB/atom
mean inverse hole mass: 0.21 per electron mass
mean inverse electron mass: 0.20 per electron mass

Polymorph F2 at 100 K: F2-1 100%. That is 1.0 effective orderings, and DFT moved under 0.05% of the weight.
volume: 14.91 Å³/atom, spread 0.00 (14.91)
r²SCAN+rVV10 gap: 1.057 eV, spread 0.000 (1.057)
r²SCAN+rVV10 direct gap: 1.131 eV, spread 0.001 (1.131)
net moment: 0.111 μB/atom
mean inverse hole mass: 0.12 per electron mass, spread 0.00 (0.12)
mean inverse electron mass: 0.16 per electron mass, spread 0.00 (0.16)

Polymorph F2 at 200 K: F2-1 99%, F2-6 1.5%. That is 1.0 effective orderings, and DFT moved 1.1% of the weight.
volume: 14.91 Å³/atom, spread 0.02 (14.91)
r²SCAN+rVV10 gap: 1.057 eV, spread 0.001 (1.057)
r²SCAN+rVV10 direct gap: 1.132 eV, spread 0.009 (1.131)
net moment: 0.111 μB/atom
mean inverse hole mass: 0.12 per electron mass, spread 0.01 (0.12)
mean inverse electron mass: 0.16 per electron mass, spread 0.01 (0.16)

Polymorph F2 at 300 K: F2-1 93%, F2-6 7.1%. That is 1.2 effective orderings, and DFT moved 4.1% of the weight.
volume: 14.90 Å³/atom, spread 0.04 (14.91)
r²SCAN+rVV10 gap: 1.057 eV, spread 0.006 (1.057)
r²SCAN+rVV10 direct gap: 1.137 eV, spread 0.021 (1.134)
net moment: 0.111 μB/atom
mean inverse hole mass: 0.13 per electron mass, spread 0.01 (0.12)
mean inverse electron mass: 0.16 per electron mass, spread 0.02 (0.16)

Polymorph F2 at 450 K: F2-1 78%, F2-6 18%, F2-19 3.1%. That is 1.5 effective orderings, and DFT moved 7.5% of the weight.
volume: 14.88 Å³/atom, spread 0.06 (14.89)
r²SCAN+rVV10 gap: 1.059 eV, spread 0.021 (1.059)
r²SCAN+rVV10 direct gap: 1.150 eV, spread 0.036 (1.143)
net moment: 0.111 μB/atom
mean inverse hole mass: 0.14 per electron mass, spread 0.03 (0.13)
mean inverse electron mass: 0.15 per electron mass, spread 0.03 (0.15)

Polymorph F2 at 600 K: F2-1 64%, F2-6 27%, F2-19 9.2%. That is 2.0 effective orderings, and DFT moved 8.2% of the weight.
volume: 14.86 Å³/atom, spread 0.06 (14.88)
r²SCAN+rVV10 gap: 1.066 eV, spread 0.035 (1.062)
r²SCAN+rVV10 direct gap: 1.164 eV, spread 0.046 (1.153)
net moment: 0.111 μB/atom
mean inverse hole mass: 0.15 per electron mass, spread 0.04 (0.14)
mean inverse electron mass: 0.15 per electron mass, spread 0.03 (0.15)

Polymorph F2 at 750 K: F2-1 52%, F2-6 31%, F2-19 17%. That is 2.5 effective orderings, and DFT moved 8.8% of the weight.
volume: 14.85 Å³/atom, spread 0.06 (14.87)
r²SCAN+rVV10 gap: 1.074 eV, spread 0.045 (1.063)
r²SCAN+rVV10 direct gap: 1.177 eV, spread 0.052 (1.157)
net moment: 0.111 μB/atom
mean inverse hole mass: 0.16 per electron mass, spread 0.05 (0.16)
mean inverse electron mass: 0.15 per electron mass, spread 0.04 (0.15)

Polymorph F2 at 900 K: F2-1 43%, F2-6 33%, F2-19 24%. That is 2.9 effective orderings, and DFT moved 11% of the weight.
volume: 14.85 Å³/atom, spread 0.06 (14.88)
r²SCAN+rVV10 gap: 1.081 eV, spread 0.053 (1.058)
r²SCAN+rVV10 direct gap: 1.186 eV, spread 0.057 (1.152)
net moment: 0.111 μB/atom
mean inverse hole mass: 0.17 per electron mass, spread 0.05 (0.16)
mean inverse electron mass: 0.15 per electron mass, spread 0.04 (0.14)

Polymorph F2 at 1050 K: F2-1 37%, F2-6 33%, F2-19 29%, F2-45 1.4%. That is 3.1 effective orderings, and DFT moved 17% of the weight.
volume: 14.84 Å³/atom, spread 0.07 (14.88)
r²SCAN+rVV10 gap: 1.086 eV, spread 0.060 (1.048)
r²SCAN+rVV10 direct gap: 1.192 eV, spread 0.063 (1.140)
net moment: 0.111 μB/atom
mean inverse hole mass: 0.18 per electron mass, spread 0.06 (0.17)
mean inverse electron mass: 0.15 per electron mass, spread 0.04 (0.14)

Polymorph F2 at 1200 K: F2-19 33%, F2-6 32%, F2-1 32%, F2-45 2.9%. That is 3.2 effective orderings, and DFT moved 23% of the weight.
volume: 14.84 Å³/atom, spread 0.07 (14.90)
r²SCAN+rVV10 gap: 1.088 eV, spread 0.068 (1.037)
r²SCAN+rVV10 direct gap: 1.193 eV, spread 0.072 (1.125)
net moment: 0.111 μB/atom
mean inverse hole mass: 0.18 per electron mass, spread 0.06 (0.17)
mean inverse electron mass: 0.15 per electron mass, spread 0.04 (0.13)

Polymorph F2 at 1500 K: F2-19 38%, F2-6 29%, F2-1 24%, F2-45 8.5%. That is 3.4 effective orderings, and DFT moved 31% of the weight.
volume: 14.85 Å³/atom, spread 0.08 (14.92)
r²SCAN+rVV10 gap: 1.083 eV, spread 0.087 (1.010)
r²SCAN+rVV10 direct gap: 1.185 eV, spread 0.098 (1.091)
net moment: 0.111 μB/atom
mean inverse hole mass: 0.19 per electron mass, spread 0.06 (0.16)
mean inverse electron mass: 0.15 per electron mass, spread 0.05 (0.13)

Polymorph F2 at 1800 K: F2-19 39%, F2-6 25%, F2-1 19%, F2-45 17%. That is 3.6 effective orderings, and DFT moved 34% of the weight.
volume: 14.87 Å³/atom, spread 0.09 (14.94)
r²SCAN+rVV10 gap: 1.068 eV, spread 0.107 (0.986)
r²SCAN+rVV10 direct gap: 1.164 eV, spread 0.124 (1.059)
net moment: 0.111 μB/atom
mean inverse hole mass: 0.19 per electron mass, spread 0.06 (0.15)
mean inverse electron mass: 0.14 per electron mass, spread 0.05 (0.12)

Polymorph S153, which is taken as one ordered structure:
volume: 15.29 Å³/atom
r²SCAN+rVV10 gap: 1.343 eV
r²SCAN+rVV10 direct gap: 1.357 eV
net moment: 0.111 μB/atom
mean inverse hole mass: 0.06 per electron mass
mean inverse electron mass: 0.08 per electron mass

Polymorph S596, which is taken as one ordered structure:
volume: 13.30 Å³/atom
r²SCAN+rVV10 gap: 0.744 eV
r²SCAN+rVV10 direct gap: 1.073 eV
gap in the hybrid: 1.268 eV
mean inverse hole mass: 0.60 per electron mass
mean inverse electron mass: 0.44 per electron mass

The average r²SCAN+rVV10 gap of polymorph F1 at 300 K, as each ordering's share times its value:
F1-1: 0.5972 × 1.704 = 1.0179
F1-6: 0.4026 × 1.481 = 0.5963
The sum is 1.6142 over shares of 0.9998, which gives 1.615 eV.

The average r²SCAN+rVV10 gap of polymorph F1 at 900 K, as each ordering's share times its value:
F1-59: 0.3159 × 1.591 = 0.5027
F1-6: 0.2936 × 1.481 = 0.4348
F1-1: 0.2107 × 1.704 = 0.3591
F1-196: 0.1799 × 1.075 = 0.1934
The sum is 1.4900 over shares of 1.0001, which gives 1.490 eV.

The average r²SCAN+rVV10 gap of polymorph F2 at 300 K, as each ordering's share times its value:
F2-1: 0.9259 × 1.057 = 0.9787
F2-6: 0.0713 × 1.050 = 0.0749
F2-19: 0.0028 × 1.174 = 0.0033
The sum is 1.0568 over shares of 1.0000, which gives 1.057 eV.

The average r²SCAN+rVV10 gap of polymorph F2 at 900 K, as each ordering's share times its value:
F2-1: 0.4347 × 1.057 = 0.4595
F2-6: 0.3251 × 1.050 = 0.3414
F2-19: 0.2350 × 1.174 = 0.2758
F2-45: 0.0051 × 0.866 = 0.0045
The sum is 1.0811 over shares of 0.9999, which gives 1.081 eV.

The mean density of states of polymorph F1 at 300 K, per eV and atom, every 0.2 eV from -8 eV, with each ordering's valence top or Fermi level at 0:
0.21 0.09 0.02 0.08 0.26 0.41 0.70 1.07 1.53 1.80 1.22 0.66 0.22 0.08 0.01 0.01 0.20 0.41 0.56 0.58 0.61 0.69 0.70 0.67 0.72 0.73 0.78 0.82 0.92 0.85 0.76 0.79 0.84 0.86 0.80 0.77 0.76 0.63 0.55 0.44 0.19 0.01 0.00 0.00 0.00 0.00 0.00 0.04 0.12 0.17 0.17 0.15 0.15 0.10 0.09 0.09 0.03 0.00 0.02 0.12 0.19 0.17 0.19 0.22 0.23 0.30 0.29 0.32 0.34 0.35 0.31 0.33 0.31 0.29 0.34 0.38 0.35 0.25 0.20 0.23 0.24 0.26 0.25 0.20 0.20 0.30 0.29 0.30 0.34 0.34 0.32 0.34 0.36

The mean density of states of polymorph F1 at 900 K, per eV and atom, every 0.2 eV from -8 eV, with each ordering's valence top or Fermi level at 0:
0.18 0.10 0.03 0.14 0.35 0.56 0.99 1.34 1.63 1.52 0.89 0.34 0.13 0.07 0.04 0.12 0.34 0.49 0.59 0.59 0.62 0.67 0.70 0.69 0.73 0.77 0.81 0.80 0.86 0.82 0.76 0.77 0.81 0.86 0.83 0.79 0.69 0.57 0.44 0.33 0.18 0.01 0.00 0.00 0.00 0.02 0.03 0.03 0.14 0.19 0.22 0.15 0.12 0.12 0.05 0.03 0.02 0.04 0.07 0.11 0.16 0.20 0.20 0.25 0.27 0.30 0.29 0.32 0.33 0.32 0.30 0.33 0.32 0.31 0.33 0.36 0.32 0.24 0.21 0.23 0.25 0.25 0.24 0.22 0.26 0.30 0.30 0.31 0.33 0.35 0.33 0.33 0.35

The mean density of states of polymorph F2 at 300 K, per eV and atom, every 0.2 eV from -8 eV, with each ordering's valence top or Fermi level at 0:
0.02 0.17 0.19 0.19 0.46 0.97 1.62 1.87 1.67 0.74 0.16 0.01 0.00 0.00 0.06 0.32 0.60 0.71 0.64 0.58 0.63 0.78 0.82 0.77 0.73 0.74 0.76 0.75 0.75 0.73 0.80 0.87 0.91 0.80 0.71 0.78 0.62 0.44 0.11 0.09 0.17 0.01 0.00 0.00 0.00 0.04 0.13 0.20 0.22 0.16 0.10 0.13 0.12 0.01 0.00 0.00 0.00 0.01 0.07 0.21 0.20 0.25 0.30 0.34 0.31 0.29 0.31 0.31 0.31 0.34 0.31 0.34 0.36 0.30 0.30 0.37 0.27 0.29 0.29 0.22 0.14 0.17 0.24 0.19 0.29 0.33 0.31 0.33 0.39 0.34 0.32 0.32

The mean density of states of polymorph F2 at 900 K, per eV and atom, every 0.2 eV from -8 eV, with each ordering's valence top or Fermi level at 0:
0.03 0.14 0.18 0.22 0.57 0.95 1.47 1.63 1.53 0.75 0.39 0.18 0.02 0.01 0.11 0.34 0.56 0.66 0.65 0.61 0.65 0.75 0.79 0.75 0.73 0.77 0.77 0.75 0.73 0.71 0.77 0.83 0.86 0.76 0.70 0.74 0.65 0.46 0.20 0.19 0.16 0.01 0.00 0.00 0.00 0.04 0.12 0.23 0.22 0.16 0.09 0.10 0.09 0.01 0.01 0.04 0.02 0.02 0.10 0.17 0.21 0.24 0.30 0.34 0.32 0.28 0.30 0.31 0.33 0.32 0.30 0.36 0.33 0.32 0.33 0.32 0.27 0.28 0.25 0.23 0.21 0.18 0.24 0.21 0.27 0.31 0.31 0.30 0.32 0.32

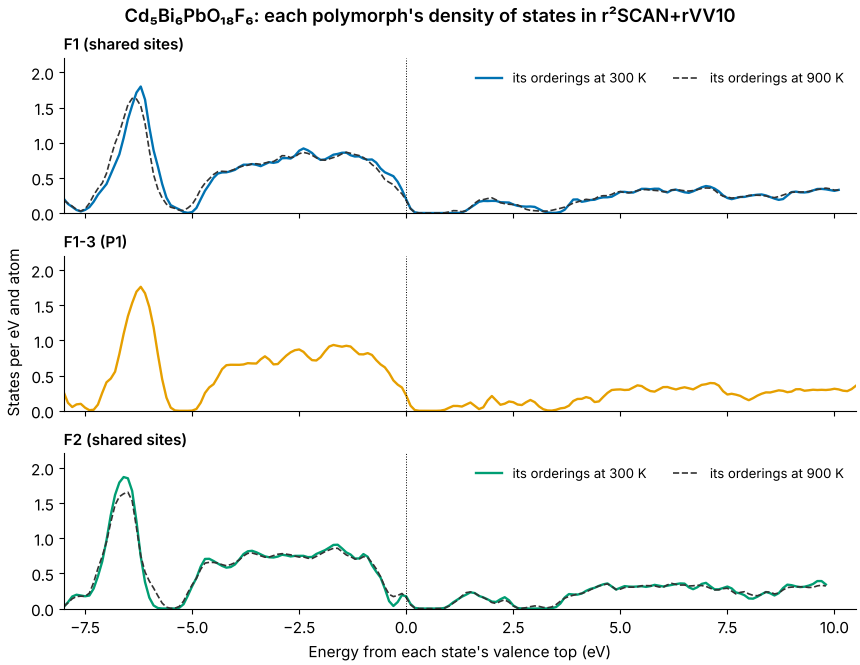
The density of states of F1, F1-3 and F2, the lowest 3 polymorphs in the potential at 300 K that have DFT. F1 and F2 are each averaged over its own static orderings, as weighted at 300 and 900 K. Each state's valence top is put at 0, and each is smeared by 0.1 eV.
